# Phonon polaritons: Zr5Se4Xe12N24Cl12, polymorph S41

The nominal charges in Zr5Se4Xe12N24Cl12 are Zr +4, Se +4, Xe +4, N -3 and Cl -1.

The modes are from r²SCAN+rVV10, and the response to a field from r²SCAN, in our DFT code. The modes at 25i cm⁻¹ (A), 22i cm⁻¹ (A), 7i cm⁻¹ (A), 5 cm⁻¹ (A), 9 cm⁻¹ (A), 10 cm⁻¹ (A), 12 cm⁻¹ (A), 14 cm⁻¹ (A), 15 cm⁻¹ (A), 17 cm⁻¹ (A), 17 cm⁻¹ (A), 19 cm⁻¹ (A), 22 cm⁻¹ (A), 23 cm⁻¹ (A) and 24 cm⁻¹ (A) can't be told from zero, as the noise in the force constants is worth up to 46 cm⁻¹ there. Such modes are left out below.

Light and a polar vibration of the same frequency mix into a phonon polariton. Its wave vector is k = 2πν√ε(ν), where ε(ν) is ε∞ plus each mode's S/(ν₀² − ν²). The strengths S follow from the Born charges and the modes, and are printed in the log of the infrared spectrum.

With ε∞ of 2.757, 2.538 and 2.351 along x, y and z, and without damping, these give the following. A dash marks a negative permittivity, at which no wave travels. Only the diagonal is used, which is approximate in a crystal of this low symmetry.

| cm⁻¹ | ε xx | ε yy | ε zz | k/2π along x, y, z's fields (cm⁻¹) |
| --- | --- | --- | --- | --- |
| 40.4 | 4.45 | 3.26 | 2.38 | 85 73 62 |
| 80.4 | 4.54 | 3.50 | 2.50 | 171 150 127 |
| 120.4 | 4.65 | 4.90 | 2.03 | 260 267 171 |
| 160.4 | 7.35 | 2.44 | 2.48 | 435 251 252 |
| 200.4 | -0.20 | 4.79 | 2.48 | – 439 316 |
| 240.4 | 1.23 | 2.51 | 2.54 | 267 381 383 |
| 280.4 | 1.23 | 3.04 | 2.50 | 311 489 443 |
| 320.4 | 1.88 | 3.86 | 2.38 | 439 630 495 |
| 360.4 | 2.89 | 2.70 | 2.71 | 613 592 593 |
| 400.4 | 1.73 | 1.60 | 1.12 | 527 507 424 |
| 440.4 | 2.22 | 2.11 | 2.09 | 656 640 637 |
| 480.4 | 2.37 | 2.25 | 2.21 | 739 720 714 |
| 520.4 | 2.45 | 2.32 | 2.25 | 815 792 781 |
| 560.4 | 2.51 | 2.36 | 2.28 | 887 861 846 |
| 600.4 | 2.55 | 2.39 | 2.29 | 958 929 909 |
| 640.4 | 2.58 | 2.41 | 2.30 | 1028 995 972 |
| 680.4 | 2.60 | 2.43 | 2.31 | 1098 1061 1034 |
| 720.4 | 2.62 | 2.45 | 2.32 | 1166 1127 1097 |
| 760.4 | 2.64 | 2.46 | 2.32 | 1235 1192 1159 |
| 800.4 | 2.65 | 2.47 | 2.33 | 1303 1257 1221 |
| 840.4 | 2.66 | 2.47 | 2.33 | 1371 1322 1282 |
| 880.4 | 2.67 | 2.48 | 2.33 | 1439 1387 1344 |
| 920.4 | 2.68 | 2.49 | 2.33 | 1506 1451 1406 |
| 960.4 | 2.69 | 2.49 | 2.33 | 1574 1516 1467 |
| 1000.4 | 2.69 | 2.49 | 2.34 | 1641 1580 1529 |
| 1040.4 | 2.70 | 2.50 | 2.34 | 1708 1644 1591 |
| 1080.4 | 2.70 | 2.50 | 2.34 | 1776 1709 1652 |
| 1120.4 | 2.71 | 2.50 | 2.34 | 1843 1773 1714 |
| 1160.4 | 2.71 | 2.51 | 2.34 | 1910 1837 1775 |
| 1200.4 | 2.71 | 2.51 | 2.34 | 1977 1901 1837 |
| 1240.4 | 2.72 | 2.51 | 2.34 | 2044 1965 1898 |
| 1280.4 | 2.72 | 2.51 | 2.34 | 2111 2029 1960 |
| 1320.4 | 2.72 | 2.51 | 2.34 | 2178 2094 2021 |
| 1360.4 | 2.72 | 2.52 | 2.34 | 2245 2158 2083 |
| 1400.4 | 2.72 | 2.52 | 2.34 | 2312 2222 2144 |
| 1440.4 | 2.73 | 2.52 | 2.34 | 2378 2286 2206 |
| 1480.4 | 2.73 | 2.52 | 2.35 | 2445 2350 2267 |
| 1520.4 | 2.73 | 2.52 | 2.35 | 2512 2414 2328 |
| 1560.4 | 2.73 | 2.52 | 2.35 | 2579 2477 2390 |
| 1600.4 | 2.73 | 2.52 | 2.35 | 2646 2541 2451 |
| 1640.4 | 2.73 | 2.52 | 2.35 | 2712 2605 2513 |
| 1680.4 | 2.74 | 2.52 | 2.35 | 2779 2669 2574 |
| 1720.4 | 2.74 | 2.52 | 2.35 | 2846 2733 2636 |
| 1760.4 | 2.74 | 2.52 | 2.35 | 2912 2797 2697 |
| 1800.4 | 2.74 | 2.53 | 2.35 | 2979 2861 2758 |
| 1840.4 | 2.74 | 2.53 | 2.35 | 3046 2925 2820 |
| 1880.4 | 2.74 | 2.53 | 2.35 | 3112 2989 2881 |
| 1920.4 | 2.74 | 2.53 | 2.35 | 3179 3053 2943 |
| 1960.4 | 2.74 | 2.53 | 2.35 | 3246 3117 3004 |
| 2000.4 | 2.74 | 2.53 | 2.35 | 3312 3180 3065 |
| 2040.4 | 2.74 | 2.53 | 2.35 | 3379 3244 3127 |
| 2080.4 | 2.74 | 2.53 | 2.35 | 3446 3308 3188 |
| 2120.4 | 2.74 | 2.53 | 2.35 | 3512 3372 3250 |
| 2160.4 | 2.74 | 2.53 | 2.35 | 3579 3436 3311 |
| 2200.4 | 2.74 | 2.53 | 2.35 | 3645 3500 3372 |
| 2240.4 | 2.75 | 2.53 | 2.35 | 3712 3564 3434 |
| 2280.4 | 2.75 | 2.53 | 2.35 | 3779 3627 3495 |
| 2320.4 | 2.75 | 2.53 | 2.35 | 3846 3691 3557 |
| 2360.4 | 2.75 | 2.53 | 2.35 | 3913 3755 3618 |
| 2400.4 | 2.75 | 2.54 | 2.35 | 3984 3822 3682 |
| 2440.4 | 2.74 | 2.53 | 2.35 | 4043 3881 3740 |
| 2480.4 | 2.75 | 2.53 | 2.35 | 4110 3946 3801 |
| 2520.4 | 2.75 | 2.53 | 2.35 | 4177 4010 3863 |
| 2560.4 | 2.75 | 2.53 | 2.35 | 4244 4074 3924 |
| 2600.4 | 2.75 | 2.53 | 2.35 | 4311 4137 3986 |
| 2640.4 | 2.75 | 2.53 | 2.35 | 4377 4201 4047 |
| 2680.4 | 2.75 | 2.53 | 2.35 | 4444 4265 4109 |
| 2720.4 | 2.75 | 2.53 | 2.35 | 4510 4329 4170 |
| 2760.4 | 2.75 | 2.53 | 2.35 | 4577 4393 4231 |
| 2800.4 | 2.75 | 2.53 | 2.35 | 4643 4456 4293 |
| 2840.4 | 2.75 | 2.53 | 2.35 | 4710 4520 4354 |
| 2880.4 | 2.75 | 2.53 | 2.35 | 4776 4584 4415 |
| 2920.4 | 2.75 | 2.53 | 2.35 | 4843 4648 4477 |
| 2960.4 | 2.75 | 2.53 | 2.35 | 4909 4712 4538 |
| 3000.4 | 2.75 | 2.53 | 2.35 | 4976 4775 4599 |

Where some of the whole tensor's principal values are negative and others positive the crystal is hyperbolic, and guides light on cones. These are the ranges over which the number of negative values stays the same, leaving out those narrower than 3 cm⁻¹:

| From (cm⁻¹) | To (cm⁻¹) | Signs |
| --- | --- | --- |
| 188 | 195 | one principal value negative |
| 205 | 209 | one principal value negative |
| 210 | 215 | two negative |
| 216 | 219 | one principal value negative |
| 221 | 225 | one principal value negative |
| 273 | 278 | one principal value negative |
| 289 | 293 | one principal value negative |
| 303 | 306 | one principal value negative |
| 327 | 331 | one principal value negative |
| 373 | 377 | one principal value negative |
| 391 | 397 | one principal value negative |

A flat face binds a surface polariton near where ε rises through −1, and a small sphere resonates where it rises through −2. Taking each axis as if it were isotropic, and leaving out crossings that lie within 1 cm⁻¹ of a mode with strength along that axis:

| Axis | ε = −1 (cm⁻¹) | ε = −2 (cm⁻¹) |
| --- | --- | --- |
| x | 171, 195, 217, 269, 275, 305 | 171, 195, 214, 269, 304, 382 |
| y | 143, 214, 269, 292, 330, 375 | 142, 214, 269, 292, 329, 374 |
| z | 394 | 393 |

With a break of under 0.5 cm⁻¹ taken as none, the widest band in which ε is under −1 is 205.4–216.8 cm⁻¹ along x, 210.0–214.4 cm⁻¹ along y and 390.7–394.1 cm⁻¹ along z. Such a band can end within 1 cm⁻¹ of a mode, and so at a crossing that the table leaves out.

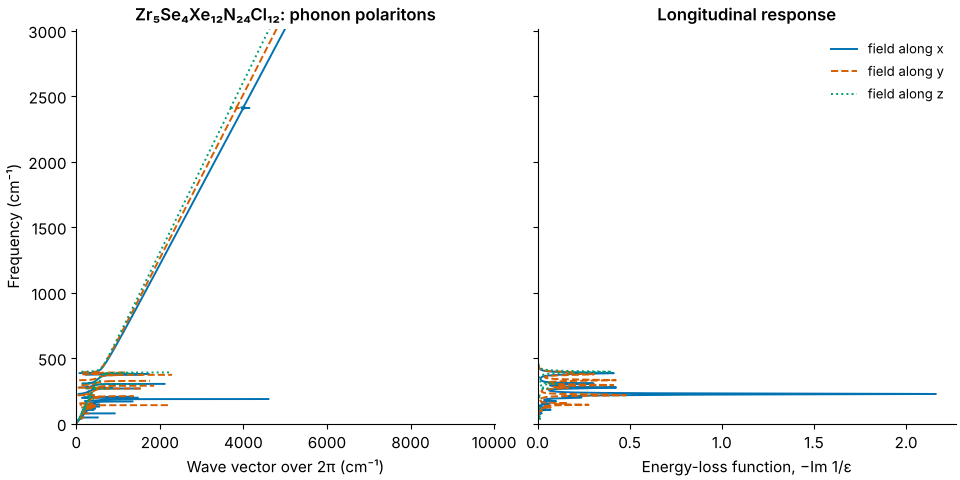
Left: the dispersion of light in polymorph S41 of Zr5Se4Xe12N24Cl12, without damping, for a field along each Cartesian axis. No wave travels where a curve is missing. Right: the energy-loss function with the assumed widths, which peaks at the longitudinal frequencies.

The widest ranges over which it is hyperbolic without a break, on a grid with steps of 0.50 cm⁻¹, are 205–220, 188–195 and 391–397 cm⁻¹.
